# Growing a film: the amorphous limit and substrates: Y2Ti3Pb3H30, polymorph S15

The nominal charges in Y2Ti3Pb3H30 are Y +3, Ti +4, Pb +4 and H -1.

Five copies of S1, of 114 atoms each, were melted in the learned potential at 3200 K, which is superheated and no melting point, and held there for 8 ps. Each liquid was relaxed as it stood, and also cooled from 2400 to 640 K at 55 K/ps and then relaxed.

To melt it, the crystal was expanded and heated in steps. The slowest element's mean square displacement in each step, as the median of the five, and then in each held liquid over its second half:
```
1200 K  1.19 Å²
1600 K  1.59 Å²
2000 K  3.46 Å²
2500 K  7.12 Å²
3200 K  9.20 Å²
in the liquids: 39.3 15.5 35.2 27.7 27.7 Å²
```

Energies in meV/atom at 0 K. Strongest Bragg peak (S1 has 0.73; above 0.5 not counted as a glass). Share of the nominal anions bonded to another one.
```
melt  quench   E - E(S1)  V/V(S1)  Bragg peak  paired anions
   1  at once     +114.6     1.12        0.17           0.62
   2  at once     +122.6     1.15        0.09           0.60
   3  at once     +127.5     1.12        0.10           0.62
   4  at once     +110.0     1.06        0.11           0.58  not fully relaxed
   5  at once     +136.5     1.08        0.14           0.62
   1  cooled      +100.7     1.19        0.22           0.67
   2  cooled      +108.1     1.16        0.08           0.62
   3  cooled      +113.3     1.18        0.13           0.69
   4  cooled       +94.3     1.23        0.14           0.67
   5  cooled      +102.2     1.25        0.11           0.67
at once: 5 glasses, lowest +110.0, mean +122.2, standard deviation 10.5
cooled: 5 glasses, lowest +94.3, mean +103.7, standard deviation 7.3
```

The samples are small and were cooled in picoseconds, so a real amorphous film would lie lower, and the limit is an upper bound. The standard deviation is between melts, and leaves out the error of the potential. Only lattices were compared, with nothing calculated of the interface or of reactions at it. Matches in large cells often arise by chance.

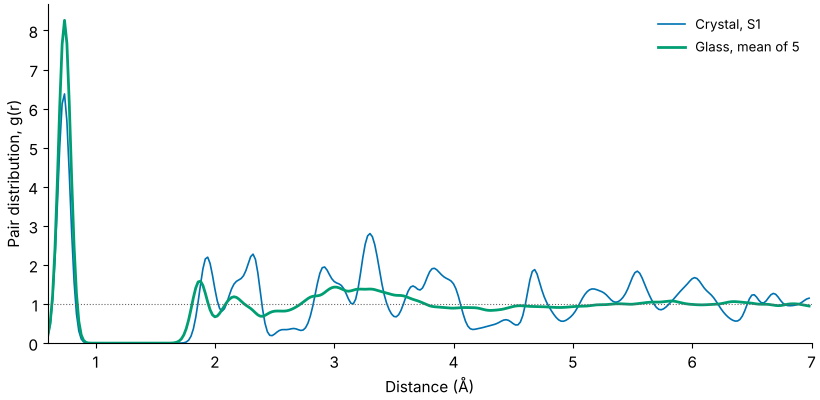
The pair distribution of all atoms in S1 and in the cooled glasses, broadened by 0.05 Å.

Each close polymorph's matches follow. Planes are indexed in the conventional cell on the first line, and a positive strain stretches the film.

```
S15: P1, a b c 3.292 3.368 40.214, angles 87.9 89.4 90.0, from DFT
substrate  face        film plane  cells, film:substrate  area (Å²)  film's strains (%)
KBr        (0 0 1)     (0 0 1)                       2:1       21.4  -0.72 -2.97
Pt         (1 1 1)     (0 0 1)                       3:5       33.4  +2.48 -1.98
substrates that match: 2 of 29
```

```
S21: P1, a b c 3.281 3.407 41.254, angles 92.3 90.1 90.0, from DFT
substrate  face        film plane  cells, film:substrate  area (Å²)  film's strains (%)
Pt         (1 1 1)     (0 0 1)                       3:5       33.4  +2.55 -2.82
substrates that match: 1 of 29
```

```
F2: P1, a b c 3.304 3.362 41.409, angles 90.1 92.1 89.9, from DFT, at this ordering's positions with shared sites taken as one
substrate  face        film plane  cells, film:substrate  area (Å²)  film's strains (%)
KBr        (0 0 1)     (0 0 1)                       2:1       21.4  -1.06 -2.79
CdTe       (0 0 1)     (0 0 1)                       2:1       21.3  -1.27 -2.99
Pt         (1 1 1)     (0 0 1)                       3:5       33.4  +2.24 -1.91
substrates that match: 3 of 29
```

```
S27: P1, a b c 3.258 3.364 46.318, angles 92.1 90.6 90.0, from DFT
substrate  face        film plane  cells, film:substrate  area (Å²)  film's strains (%)
KBr        (0 0 1)     (0 0 1)                       2:1       21.4  +0.33 -2.83
substrates that match: 1 of 29
```

```
S5: P1, a b c 3.269 3.346 42.066, angles 91.4 90.7 90.0, from DFT
substrate  face        film plane  cells, film:substrate  area (Å²)  film's strains (%)
KBr        (0 0 1)     (0 0 1)                       2:1       21.4  -0.03 -2.32
CdTe       (0 0 1)     (0 0 1)                       2:1       21.3  -0.23 -2.52
MgF2       (0 0 1)     (0 0 1)                       2:1       21.1  -0.62 -2.89
substrates that match: 3 of 29
```

```
S28: P1, a b c 3.253 3.361 45.223, angles 91.9 90.3 90.0, from DFT
substrate  face        film plane  cells, film:substrate  area (Å²)  film's strains (%)
KBr        (0 0 1)     (0 0 1)                       2:1       21.4  +0.48 -2.75
CdTe       (0 0 1)     (0 0 1)                       2:1       21.3  +0.27 -2.95
substrates that match: 2 of 29
```

```
S7: P1, a b c 3.291 3.366 40.155, angles 91.7 90.1 90.0, from DFT
substrate  face        film plane  cells, film:substrate  area (Å²)  film's strains (%)
KBr        (0 0 1)     (0 0 1)                       2:1       21.4  -0.69 -2.90
Pt         (1 1 1)     (0 0 1)                       3:5       33.4  +2.53 -1.94
substrates that match: 2 of 29
```

```
S16: P1, a b c 3.242 3.350 43.241, angles 88.2 88.5 89.9, from DFT
substrate  face        film plane  cells, film:substrate  area (Å²)  film's strains (%)
KBr        (0 0 1)     (0 0 1)                       2:1       21.4  +0.81 -2.45
CdTe       (0 0 1)     (0 0 1)                       2:1       21.3  +0.60 -2.65
substrates that match: 2 of 29
```

```
S4: P1, a b c 3.285 3.376 39.637, angles 88.3 89.3 90.0, from DFT
substrate  face        film plane  cells, film:substrate  area (Å²)  film's strains (%)
Pt         (1 1 1)     (0 0 1)                       3:5       33.4  +2.60 -2.11
substrates that match: 1 of 29
```

```
S1: P1, a b c 3.292 3.371 39.176, angles 88.2 89.9 89.9, from DFT
substrate  face        film plane  cells, film:substrate  area (Å²)  film's strains (%)
Pt         (1 1 1)     (0 0 1)                       3:5       33.4  +2.43 -2.00
substrates that match: 1 of 29
```

```
S6: P1, a b c 3.293 3.369 40.324, angles 88.0 89.4 90.0, from DFT
substrate  face        film plane  cells, film:substrate  area (Å²)  film's strains (%)
KBr        (0 0 1)     (0 0 1)                       2:1       21.4  -0.73 -3.00
Pt         (1 1 1)     (0 0 1)                       3:5       33.4  +2.46 -2.00
substrates that match: 2 of 29
```

```
F1: P1, a b c 3.266 3.308 41.652, angles 92.1 92.0 90.0, from DFT, at this ordering's positions with shared sites taken as one
substrate  face        film plane  cells, film:substrate  area (Å²)  film's strains (%)
KBr        (0 0 1)     (0 0 1)                       2:1       21.4  +0.06 -1.21
CdTe       (0 0 1)     (0 0 1)                       2:1       21.3  -0.14 -1.41
MgF2       (0 0 1)     (0 0 1)                       2:1       21.1  -0.52 -1.79
TiO2       (0 0 1)     (0 0 1)                       2:1       21.0  -0.79 -2.05
substrates that match: 4 of 29
```

```
S8: P1, a b c 3.294 3.374 40.318, angles 88.2 89.4 90.0, from DFT
substrate  face        film plane  cells, film:substrate  area (Å²)  film's strains (%)
Pt         (1 1 1)     (0 0 1)                       3:5       33.4  +2.37 -2.12
substrates that match: 1 of 29
```

```
S187: P1, a b c 3.371 5.305 28.630, angles 87.2 88.6 89.9, from DFT
substrates that match: 0 of 29
```

Those substrates' conventional cells, in Å, as relaxed in r²SCAN+rVV10:
```
KBr      Fm-3m     6.537 6.537 6.537
Pt       Fm-3m     3.929 3.929 3.929
CdTe     F-43m     6.523 6.523 6.523
MgF2     P4_2/mnm  4.595 4.595 3.030
TiO2     P4_2/mnm  4.583 4.583 2.951
```
